# Infrared spectrum and reflectivity: Ga2Sb5F21, polymorph S2

The nominal charges in Ga2Sb5F21 are Ga +3, Sb +3 and F -1.

## The lines

A vibration absorbs infrared light if it moves charge. Its dipole p is the sum over the atoms of the Born charge times the mass-weighted eigenvector over the root of the mass. The modes are from r²SCAN+rVV10 and the Born charges from r²SCAN, both in our DFT code. A line's strength, averaged over directions, is 974.88 |p|² in km/mol of cells, with p in e/√amu. For the strongest, at 532 cm⁻¹ (A), that is 974.88 × 0.60480 = 589.6 km/mol, and the cell holds one formula unit.

| cm⁻¹ | µm | Symmetry | Strength (km/mol per formula unit) | Share of all (%) | Share along x, y, z (%) | Kinetic energy and motion |
| --- | --- | --- | --- | --- | --- | --- |
| 36.4 | 275.1 | A | 1.09 | 0.0 | 28 52 19 | F 54%, Sb 37% |
| 46.9 | 213.4 | A | 1.20 | 0.0 | 4 38 58 | Sb 55%, F 43% |
| 56.4 | 177.3 | A | 16.6 | 0.2 | 6 45 49 | Sb 61%, F 39% |
| 62.2 | 160.9 | A | 15.8 | 0.2 | 12 60 28 | Sb 61%, F 37% |
| 69.5 | 143.9 | A | 22.7 | 0.2 | 19 81 0 | F 52%, Sb 38% |
| 69.8 | 143.2 | A | 25.0 | 0.3 | 3 90 6 | Sb 55%, F 41% |
| 73.0 | 137.0 | A | 10.6 | 0.1 | 8 27 65 | Sb 51%, F 41% |
| 78.1 | 128.1 | A | 24.4 | 0.2 | 29 71 0 | F 59%, Sb 36% |
| 82.3 | 121.5 | A | 24.8 | 0.3 | 11 77 12 | F 60%, Sb 36% |
| 87.5 | 114.2 | A | 16.0 | 0.2 | 17 38 45 | F 64%, Sb 32% |
| 90.7 | 110.2 | A | 10.6 | 0.1 | 89 3 7 | F 53%, Sb 39% |
| 94.3 | 106.0 | A | 16.0 | 0.2 | 14 81 5 | F 48%, Sb 46% |
| 95.7 | 104.5 | A | 11.0 | 0.1 | 30 54 15 | F 71%, Sb 26% |
| 101.8 | 98.2 | A | 17.8 | 0.2 | 75 4 21 | Sb 48%, F 47% |
| 104.9 | 95.3 | A | 2.70 | 0.0 | 4 39 58 | F 51%, Sb 44% |
| 111.8 | 89.5 | A | 33.0 | 0.3 | 0 19 81 | F 71%, Sb 26% |
| 117.9 | 84.8 | A | 127 | 1.3 | 20 33 47 | F 65%, Sb 31% |
| 122.4 | 81.7 | A | 86.2 | 0.9 | 4 63 32 | Sb 49%, F 39% |
| 129.4 | 77.3 | A | 6.01 | 0.1 | 57 42 1 | F 71%, Sb 26% |
| 133.5 | 74.9 | A | 33.4 | 0.3 | 6 55 39 | F 54%, Sb 34% |
| 135.1 | 74.0 | A | 187 | 1.9 | 0 53 46 | F 78% |
| 143.2 | 69.8 | A | 30.2 | 0.3 | 22 33 45 | F 68%, Sb 28% |
| 145.8 | 68.6 | A | 17.8 | 0.2 | 80 1 19 | F 67%, Sb 30% |
| 151.1 | 66.2 | A | 457 | 4.6 | 0 0 100 | F 69%, Sb 24% |
| 152.9 | 65.4 | A | 136 | 1.4 | 11 27 62 | F 80% |
| 157.3 | 63.6 | A | 36.8 | 0.4 | 22 5 73 | F 81%, Sb 16% |
| 163.3 | 61.2 | A | 11.0 | 0.1 | 2 3 95 | F 77%, Sb 18% |
| 171.6 | 58.3 | A | 183 | 1.8 | 7 5 87 | F 78%, Sb 21% |
| 180.6 | 55.4 | A | 136 | 1.4 | 0 67 33 | F 83% |
| 182.6 | 54.8 | A | 105 | 1.1 | 0 81 19 | F 87% |
| 185.6 | 53.9 | A | 345 | 3.5 | 5 46 49 | F 83% |
| 187.0 | 53.5 | A | 291 | 2.9 | 17 67 17 | F 83% |
| 193.0 | 51.8 | A | 251 | 2.5 | 3 26 71 | F 83% |
| 194.2 | 51.5 | A | 137 | 1.4 | 68 30 2 | F 85% |
| 199.7 | 50.1 | A | 115 | 1.2 | 12 86 2 | F 84% |
| 210.9 | 47.4 | A | 138 | 1.4 | 32 49 19 | F 81% |
| 213.6 | 46.8 | A | 36.1 | 0.4 | 13 38 50 | F 83% |
| 216.2 | 46.3 | A | 45.1 | 0.5 | 63 34 3 | F 72%, Ga 23% |
| 221.9 | 45.1 | A | 80.0 | 0.8 | 52 47 0 | F 89% |
| 230.6 | 43.4 | A | 106 | 1.1 | 40 60 1 | F 87% |
| 235.6 | 42.4 | A | 59.5 | 0.6 | 99 0 0 | F 91% |
| 237.1 | 42.2 | A | 162 | 1.6 | 18 51 31 | F 91% |
| 246.3 | 40.6 | A | 10.7 | 0.1 | 58 19 24 | F 80% |
| 249.5 | 40.1 | A | 132 | 1.3 | 5 71 25 | F 82% |
| 251.9 | 39.7 | A | 23.2 | 0.2 | 88 11 1 | F 93% |
| 257.0 | 38.9 | A | 88.3 | 0.9 | 16 55 29 | F 89% |
| 259.5 | 38.5 | A | 38.6 | 0.4 | 28 61 11 | F 91% |
| 264.9 | 37.7 | A | 122 | 1.2 | 36 0 64 | F 88% |
| 272.4 | 36.7 | A | 24.5 | 0.2 | 54 0 46 | F 86% |
| 279.5 | 35.8 | A | 34.4 | 0.3 | 79 0 21 | F 80% |
| 281.3 | 35.6 | A | 135 | 1.4 | 70 24 6 | F 81% |
| 291.3 | 34.3 | A | 85.8 | 0.9 | 40 43 17 | F 85% |
| 297.9 | 33.6 | A | 84.3 | 0.9 | 2 25 73 | F 66%, Ga 29% |
| 300.4 | 33.3 | A | 62.7 | 0.6 | 10 0 90 | F 87% |
| 312.5 | 32.0 | A | 81.8 | 0.8 | 2 98 0 | F 80% |
| 315.8 | 31.7 | A | 112 | 1.1 | 18 32 50 | F 89% |
| 330.2 | 30.3 | A | 18.3 | 0.2 | 99 1 0 | F 83% |
| 337.1 | 29.7 | A | 84.9 | 0.9 | 97 2 1 | F 64%, Ga 28% |
| 345.5 | 28.9 | A | 23.4 | 0.2 | 7 46 47 | F 91% |
| 356.5 | 28.1 | A | 187 | 1.9 | 0 100 0 | F 91%; stretches Sb–F |
| 378.5 | 26.4 | A | 130 | 1.3 | 4 73 23 | F 77%, Ga 16% |
| 402.3 | 24.9 | A | 29.7 | 0.3 | 0 82 17 | F 96%; stretches Ga–F |
| 410.7 | 24.3 | A | 449 | 4.5 | 30 57 14 | F 87%; stretches Sb–F and Ga–F |
| 416.1 | 24.0 | A | 553 | 5.6 | 23 9 68 | F 93%; stretches Sb–F |
| 436.4 | 22.9 | A | 151 | 1.5 | 51 26 23 | F 91%; stretches Ga–F and Sb–F |
| 453.6 | 22.0 | A | 554 | 5.6 | 15 36 50 | F 91%; stretches Ga–F and Sb–F |
| 465.3 | 21.5 | A | 378 | 3.8 | 6 85 9 | F 89%; stretches Sb–F and Ga–F |
| 475.9 | 21.0 | A | 68.1 | 0.7 | 1 89 10 | F 87%; stretches Sb–F and Ga–F |
| 480.7 | 20.8 | A | 277 | 2.8 | 80 20 0 | F 87%; stretches Sb–F |
| 495.0 | 20.2 | A | 413 | 4.2 | 18 3 78 | F 88%; stretches Sb–F and Ga–F |
| 510.8 | 19.6 | A | 280 | 2.8 | 7 28 65 | F 83%; stretches Ga–F and Sb–F |
| 527.1 | 19.0 | A | 65.0 | 0.7 | 33 67 0 | F 86%; stretches Sb–F |
| 532.4 | 18.8 | A | 590 | 6.0 | 78 9 13 | F 88%; stretches Sb–F |
| 540.4 | 18.5 | A | 103 | 1.0 | 11 43 46 | F 88%; stretches Sb–F and Ga–F |
| 545.7 | 18.3 | A | 457 | 4.6 | 94 3 4 | F 86%; stretches Ga–F and Sb–F |
| 562.4 | 17.8 | A | 185 | 1.9 | 36 22 41 | F 87%; stretches Sb–F |
| 580.4 | 17.2 | A | 88.2 | 0.9 | 3 21 76 | F 88%; stretches Sb–F |
| 590.1 | 16.9 | A | 43.5 | 0.4 | 53 3 44 | F 88%; stretches Ga–F and Sb–F |
| 590.7 | 16.9 | A | 17.9 | 0.2 | 43 1 56 | F 86%; stretches Sb–F |
| 619.3 | 16.1 | A | 64.2 | 0.6 | 4 32 64 | F 94%; stretches Ga–F |
| 628.0 | 15.9 | A | 75.7 | 0.8 | 29 35 36 | F 86%; stretches Sb–F |

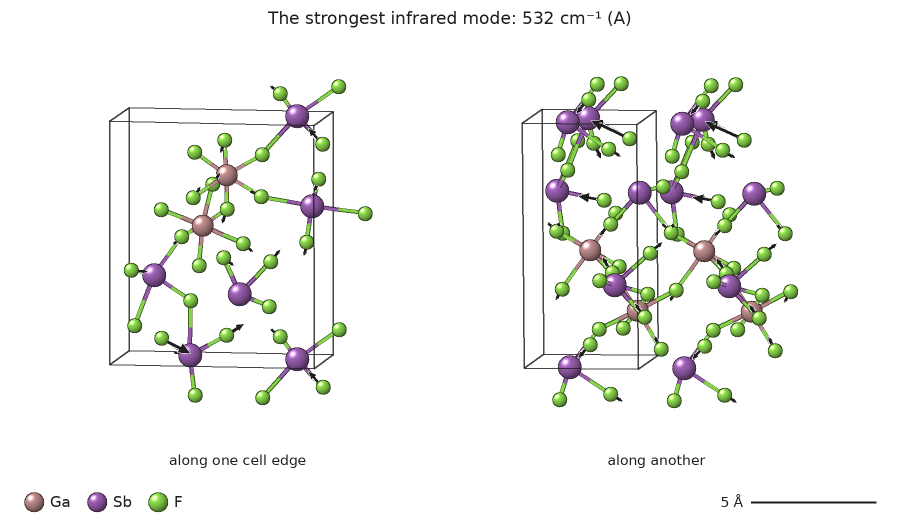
The strongest infrared mode of polymorph S2 of Ga2Sb5F21, at 532 cm⁻¹ (A). Its kinetic energy and motion: F 88%; stretches Sb–F. The arrows give the atoms' displacements, much enlarged and seen along two edges of the cell. Those under 15% of the largest are left out.

## The spectrum

A line's oscillator tensor is S(αβ) = 4π(e²/4πε₀) p(α) p(β)/V, with e²/4πε₀ = 14.400 eV Å and V = 396.89 Å³, times 521.47² to put it in cm⁻². With ε∞, from the permittivity's run, in the last row:

| cm⁻¹ | S xx | yy | zz | yz | xz | xy |
| --- | --- | --- | --- | --- | --- | --- |
| 36.4 | 39 | 72 | 27 | -44 | 32 | -53 |
| 46.9 | 6 | 58 | 88 | -72 | -23 | 19 |
| 56.4 | 131 | 958 | 1026 | 991 | 367 | 355 |
| 62.2 | 243 | 1208 | 563 | 825 | -370 | -542 |
| 69.5 | 552 | 2327 | 5 | -108 | 53 | -1133 |
| 69.8 | 98 | 2880 | 207 | 772 | -142 | -530 |
| 73.0 | 107 | 367 | 875 | -567 | 306 | -199 |
| 78.1 | 913 | 2193 | 1 | 43 | -28 | -1415 |
| 82.3 | 356 | 2418 | 383 | -962 | 369 | -928 |
| 87.5 | 344 | 771 | 925 | 844 | 564 | 515 |
| 90.7 | 1211 | 47 | 96 | 67 | -341 | -238 |
| 94.3 | 278 | 1650 | 107 | 421 | -172 | -677 |
| 95.7 | 425 | 760 | 210 | -399 | 299 | -568 |
| 101.8 | 1706 | 89 | 468 | 204 | -894 | -389 |
| 104.9 | 12 | 133 | 199 | 162 | -50 | -41 |
| 111.8 | 4 | 800 | 3387 | -1646 | -109 | 53 |
| 117.9 | 3256 | 5346 | 7544 | -6350 | -4956 | 4172 |
| 122.4 | 467 | 6935 | 3562 | -4970 | -1290 | 1800 |
| 129.4 | 439 | 319 | 6 | -45 | -53 | 374 |
| 133.5 | 259 | 2331 | 1654 | -1964 | -654 | 777 |
| 135.1 | 46 | 12683 | 11006 | -11815 | -711 | 764 |
| 143.2 | 865 | 1252 | 1729 | -1471 | 1223 | -1041 |
| 145.8 | 1823 | 19 | 426 | -90 | -881 | 185 |
| 151.1 | 5 | 221 | 57878 | -3575 | 560 | -35 |
| 152.9 | 1871 | 4645 | 10815 | 7087 | -4498 | -2948 |
| 157.3 | 1017 | 244 | 3419 | 913 | -1865 | -498 |
| 163.3 | 32 | 39 | 1327 | -226 | 207 | -35 |
| 171.6 | 1701 | 1218 | 20296 | -4972 | -5876 | 1439 |
| 180.6 | 0 | 11620 | 5706 | 8143 | 5 | 7 |
| 182.6 | 32 | 10788 | 2510 | -5203 | -284 | 588 |
| 185.6 | 2080 | 20381 | 21396 | 20883 | -6671 | -6511 |
| 187.0 | 6126 | 24759 | 6116 | -12305 | -6121 | 12316 |
| 193.0 | 1040 | 8244 | 22574 | -13642 | -4846 | 2929 |
| 194.2 | 11894 | 5226 | 277 | 1204 | -1816 | -7884 |
| 199.7 | 1721 | 12591 | 337 | 2061 | 762 | 4655 |
| 210.9 | 5689 | 8515 | 3347 | -5338 | 4363 | -6960 |
| 213.6 | 581 | 1725 | 2290 | 1988 | -1154 | -1002 |
| 216.2 | 3593 | 1970 | 168 | -576 | 778 | -2661 |
| 221.9 | 5331 | 4822 | 21 | 315 | -331 | -5070 |
| 230.6 | 5384 | 8069 | 68 | -742 | 606 | -6591 |
| 235.6 | 7529 | 33 | 6 | -14 | -212 | 498 |
| 237.1 | 3760 | 10431 | 6431 | 8190 | -4918 | -6263 |
| 246.3 | 787 | 253 | 326 | -287 | -506 | 446 |
| 249.5 | 767 | 11871 | 4129 | 7001 | 1779 | 3017 |
| 251.9 | 2605 | 320 | 31 | 99 | -283 | -913 |
| 257.0 | 1743 | 6233 | 3255 | 4504 | -2382 | -3296 |
| 259.5 | 1380 | 2993 | 534 | 1264 | 858 | 2032 |
| 264.9 | 5547 | 34 | 9940 | 580 | 7425 | 433 |
| 272.4 | 1683 | 9 | 1427 | -115 | -1550 | 125 |
| 279.5 | 3454 | 10 | 912 | 95 | -1775 | -185 |
| 281.3 | 12032 | 4115 | 995 | -2023 | -3460 | 7036 |
| 291.3 | 4395 | 4643 | 1875 | -2951 | 2871 | -4517 |
| 297.9 | 216 | 2669 | 7841 | -4575 | 1300 | -759 |
| 300.4 | 776 | 30 | 7164 | -463 | -2358 | 152 |
| 312.5 | 162 | 10244 | 1 | 90 | -11 | -1289 |
| 315.8 | 2552 | 4584 | 7152 | -5726 | 4273 | -3421 |
| 330.2 | 2298 | 19 | 10 | -14 | -154 | 207 |
| 337.1 | 10426 | 239 | 138 | -182 | -1199 | 1578 |
| 345.5 | 221 | 1374 | 1388 | -1381 | 553 | -550 |
| 356.5 | 53 | 23697 | 62 | -1214 | -58 | 1125 |
| 378.5 | 652 | 12143 | 3739 | 6738 | -1561 | -2814 |
| 402.3 | 13 | 3108 | 662 | 1434 | -92 | -200 |
| 410.7 | 17113 | 32304 | 7718 | -15790 | -11493 | 23512 |
| 416.1 | 15991 | 6375 | 47960 | 17486 | -27694 | -10097 |
| 436.4 | 9716 | 5079 | 4391 | -4722 | 6532 | -7025 |
| 453.6 | 10263 | 25047 | 35194 | -29690 | 19005 | -16033 |
| 465.3 | 2930 | 40973 | 4160 | -13055 | -3491 | 10957 |
| 475.9 | 47 | 7712 | 909 | -2647 | 206 | -599 |
| 480.7 | 28156 | 7071 | 55 | 622 | 1242 | 14110 |
| 495.0 | 9704 | 1679 | 41108 | -8308 | -19973 | 4037 |
| 510.8 | 2432 | 10126 | 23109 | 15297 | 7496 | 4962 |
| 527.1 | 2719 | 5546 | 6 | 177 | -124 | -3884 |
| 532.4 | 58428 | 6499 | 10056 | -8084 | 24240 | -19486 |
| 540.4 | 1473 | 5559 | 6031 | 5790 | -2980 | -2861 |
| 545.7 | 54393 | 1498 | 2205 | 1817 | 10951 | 9025 |
| 562.4 | 8587 | 5248 | 9749 | 7153 | 9149 | 6713 |
| 580.4 | 350 | 2350 | 8513 | 4473 | 1727 | 907 |
| 590.1 | 2928 | 184 | 2419 | 668 | -2661 | -735 |
| 590.7 | 973 | 23 | 1281 | 171 | -1116 | -149 |
| 619.3 | 367 | 2589 | 5207 | 3671 | 1383 | 975 |
| 628.0 | 2743 | 3385 | 3495 | 3439 | -3096 | -3047 |
| ε∞ | 2.589 | 2.744 | 2.784 | -0.083 | -0.045 | -0.029 |

Each line is a damped oscillator, which adds S/(ω₀² − ω² − iγω) to ε∞. A harmonic calculation gives no γ, so for drawing and tabulating the curves it is set to 3 cm⁻¹ plus 2% of ω₀, which is a setting and not a result. The peaks' heights rest on that, and their areas don't. With the complex index N = √ε, the reflectivity at normal incidence is |(N − 1)/(N + 1)|² and the absorption coefficient is 4πω Im N, with ω in cm⁻¹. Where a line is strong enough for its longitudinal frequency to lie well above it compared with the damping, the real part of the permittivity along its polarisation is negative over much of the range between the two, so light of that polarisation is strongly reflected there (a reststrahlen band), with a peak reflectivity that depends on the assumed damping. The permittivity has off-diagonal entries, which mix the polarisations, so these curves from its diagonal are approximate.

| cm⁻¹ | ε xx (real, imaginary) | ε yy (real, imaginary) | ε zz (real, imaginary) | Reflectivity along x, y, z (%) | Mean absorption (cm⁻¹) |
| --- | --- | --- | --- | --- | --- |
| 8 | 6.95, 0.01 | 12.90, 0.03 | 13.06, 0.03 | 20.3 31.9 32.1 | 0.343 |
| 16 | 7.00, 0.02 | 13.08, 0.07 | 13.18, 0.05 | 20.4 32.1 32.3 | 1.46 |
| 24 | 7.10, 0.04 | 13.40, 0.13 | 13.40, 0.09 | 20.6 32.6 32.6 | 3.75 |
| 32 | 7.28, 0.10 | 14.01, 0.27 | 13.78, 0.17 | 21.1 33.5 33.1 | 10.3 |
| 40 | 7.26, 0.14 | 14.44, 0.44 | 14.20, 0.29 | 21.0 34.0 33.7 | 20.4 |
| 48 | 7.64, 0.18 | 15.89, 0.92 | 14.90, 0.82 | 22.0 35.9 34.7 | 51.1 |
| 56 | 8.15, 0.81 | 18.05, 5.20 | 15.67, 4.78 | 23.3 39.5 36.9 | 316 |
| 64 | 8.02, 1.05 | 16.86, 5.61 | 13.15, 2.01 | 23.1 38.6 32.6 | 304 |
| 72 | 7.50, 1.79 | 6.89, 10.55 | 14.98, 3.16 | 22.5 37.1 35.4 | 730 |
| 80 | 6.87, 2.46 | 9.55, 8.27 | 15.32, 1.46 | 21.8 34.4 35.3 | 633 |
| 88 | 8.09, 2.71 | 8.46, 4.30 | 15.40, 3.09 | 24.6 27.3 35.9 | 582 |
| 96 | 6.24, 2.60 | 8.38, 5.12 | 17.10, 1.85 | 20.7 28.4 37.5 | 636 |
| 104 | 4.81, 2.46 | 12.02, 1.92 | 19.93, 2.71 | 17.2 30.9 40.5 | 490 |
| 112 | 7.47, 1.35 | 16.32, 4.29 | 22.61, 9.16 | 22.0 37.4 44.7 | 806 |
| 120 | 4.17, 3.93 | 13.92, 12.49 | 15.85, 12.60 | 20.4 41.8 42.9 | 1967 |
| 128 | 5.65, 1.34 | 11.52, 6.40 | 20.83, 6.09 | 17.4 33.7 42.2 | 993 |
| 136 | 6.50, 1.05 | 2.41, 18.07 | 18.33, 18.28 | 19.4 49.9 48.2 | 2827 |
| 144 | 7.48, 3.07 | 5.50, 4.56 | 32.56, 15.83 | 23.9 23.7 52.1 | 1693 |
| 152 | 6.58, 2.97 | 9.75, 6.60 | -4.75, 71.37 | 22.0 32.1 72.5 | 4933 |
| 160 | 5.78, 1.49 | 10.44, 2.74 | -11.02, 13.29 | 17.9 28.8 67.6 | 3009 |
| 168 | 7.89, 1.46 | 16.66, 3.66 | 6.43, 13.07 | 23.1 37.5 41.2 | 1915 |
| 176 | 8.43, 1.79 | 25.90, 10.10 | -0.75, 12.95 | 24.4 47.1 47.7 | 2875 |
| 184 | 11.84, 5.62 | 18.23, 38.97 | 4.87, 25.32 | 33.3 59.8 54.8 | 5820 |
| 192 | 8.21, 9.66 | -7.97, 22.05 | -9.60, 22.94 | 35.8 62.9 64.8 | 7728 |
| 200 | 1.85, 4.90 | -8.54, 14.90 | -13.43, 5.99 | 24.7 62.8 81.5 | 7237 |
| 208 | 6.00, 4.25 | -2.61, 7.66 | -6.13, 3.89 | 23.6 46.6 69.2 | 4987 |
| 216 | 4.07, 5.62 | -3.58, 6.67 | -6.01, 3.13 | 25.7 50.4 72.6 | 5508 |
| 224 | 3.26, 4.86 | -1.23, 5.56 | -2.79, 1.48 | 23.2 38.3 65.8 | 4433 |
| 232 | 4.12, 6.70 | -0.23, 7.76 | 0.09, 2.23 | 28.9 38.6 20.0 | 4278 |
| 240 | -0.36, 4.46 | -2.76, 6.14 | -1.36, 3.31 | 31.2 46.6 37.0 | 5332 |
| 248 | 2.43, 2.83 | 0.42, 7.52 | 0.64, 3.36 | 14.8 36.3 21.6 | 4023 |
| 256 | 2.88, 3.15 | -2.45, 6.13 | 0.88, 3.58 | 16.4 45.1 21.6 | 4446 |
| 264 | 3.05, 3.99 | -3.21, 2.51 | 0.37, 5.59 | 20.0 58.8 31.3 | 4996 |
| 272 | 3.32, 3.14 | -0.54, 1.38 | -1.19, 2.59 | 16.7 28.7 35.8 | 3665 |
| 280 | 2.90, 6.90 | 1.01, 2.52 | 0.29, 1.96 | 30.1 15.3 16.7 | 3937 |
| 288 | 0.06, 3.26 | 1.33, 2.40 | 1.83, 1.97 | 24.6 13.5 10.2 | 3333 |
| 296 | 0.21, 1.82 | 0.97, 2.53 | 2.51, 4.70 | 16.8 15.5 23.0 | 3746 |
| 304 | 1.31, 1.00 | 2.01, 1.95 | -1.48, 3.32 | 4.2 10.1 38.1 | 3362 |
| 312 | 2.43, 1.13 | 2.18, 4.97 | 0.41, 2.35 | 7.0 24.5 17.8 | 3429 |
| 320 | 2.46, 1.14 | -0.47, 2.30 | -0.91, 1.84 | 7.1 26.6 33.7 | 3696 |
| 328 | 3.52, 1.66 | 1.22, 1.02 | 0.25, 0.70 | 11.9 4.4 10.7 | 1870 |
| 336 | 2.67, 3.59 | 2.62, 1.02 | 1.14, 0.55 | 18.3 7.3 1.6 | 2126 |
| 344 | 1.04, 1.39 | 4.01, 1.73 | 1.70, 0.74 | 7.5 13.5 3.4 | 1859 |
| 352 | 1.96, 0.58 | 5.35, 4.28 | 1.98, 0.50 | 3.6 22.8 3.5 | 1837 |
| 360 | 2.62, 0.40 | -0.19, 4.98 | 2.61, 0.44 | 5.9 31.8 5.9 | 2812 |
| 368 | 3.17, 0.37 | 1.45, 2.03 | 3.29, 0.56 | 8.1 10.9 8.7 | 1509 |
| 376 | 3.67, 0.49 | 2.80, 3.34 | 3.88, 1.20 | 10.1 17.2 11.9 | 2063 |
| 384 | 4.09, 0.52 | 1.27, 2.25 | 3.77, 1.02 | 11.7 12.7 11.2 | 1930 |
| 392 | 4.84, 0.70 | 3.01, 1.55 | 4.89, 1.02 | 14.4 10.2 14.8 | 1348 |
| 400 | 5.96, 1.40 | 4.87, 2.77 | 6.45, 1.89 | 18.3 18.1 20.1 | 2106 |
| 408 | 6.73, 4.40 | 4.99, 6.95 | 8.29, 5.08 | 24.9 29.5 28.2 | 5112 |
| 416 | 2.29, 5.70 | -1.08, 5.63 | 2.70, 11.46 | 27.0 37.6 40.7 | 9345 |
| 424 | 1.69, 2.31 | 0.09, 2.25 | -1.46, 4.29 | 12.3 20.1 38.1 | 6286 |
| 432 | 3.19, 2.19 | 2.01, 2.01 | 1.08, 2.46 | 12.9 10.4 14.7 | 3841 |
| 440 | 2.50, 2.27 | 2.82, 2.39 | 2.33, 2.51 | 12.2 13.1 13.2 | 3811 |
| 448 | 3.53, 1.97 | 4.69, 3.91 | 4.12, 4.31 | 12.9 20.9 21.6 | 4329 |
| 456 | 2.93, 2.52 | 2.55, 6.66 | -0.38, 6.35 | 13.8 29.8 36.1 | 7703 |
| 464 | 3.59, 1.95 | 0.90, 8.73 | -0.37, 2.94 | 13.0 37.9 27.0 | 7334 |
| 472 | 4.68, 2.46 | -2.83, 5.27 | 0.84, 1.85 | 17.0 47.1 11.7 | 6761 |
| 480 | 3.75, 5.36 | -2.71, 3.61 | 2.39, 1.89 | 24.9 48.7 10.2 | 7348 |
| 488 | 1.78, 3.20 | -2.02, 1.80 | 4.11, 3.71 | 17.1 52.0 19.6 | 6848 |
| 496 | 2.09, 2.78 | -0.90, 1.34 | 0.73, 7.20 | 14.6 37.3 34.7 | 7811 |
| 504 | 2.88, 1.79 | 0.04, 1.43 | -0.40, 4.18 | 10.7 17.3 30.7 | 6030 |
| 512 | 4.16, 2.00 | -0.25, 2.09 | -1.40, 4.50 | 14.6 23.4 37.8 | 7098 |
| 520 | 5.93, 3.00 | 0.00, 1.46 | -1.32, 2.16 | 20.8 18.0 38.8 | 6186 |
| 528 | 6.98, 7.37 | 0.18, 2.02 | -0.10, 2.07 | 31.2 18.1 21.4 | 7215 |
| 536 | 1.14, 9.26 | -0.39, 1.89 | -0.47, 2.34 | 38.6 25.1 26.7 | 9646 |
| 544 | -0.70, 9.35 | -0.65, 1.40 | -0.66, 1.80 | 42.7 31.0 29.5 | 10079 |
| 552 | -4.50, 5.30 | -0.29, 0.83 | -0.15, 1.23 | 56.4 26.9 20.4 | 9228 |
| 560 | -3.10, 2.94 | 0.04, 0.96 | 0.27, 1.65 | 55.0 16.2 15.2 | 8057 |
| 568 | -2.60, 1.73 | -0.12, 0.71 | -0.15, 1.34 | 60.3 22.4 20.5 | 7629 |
| 576 | -1.63, 0.99 | 0.17, 0.53 | 0.29, 1.32 | 59.4 12.6 13.0 | 6022 |
| 584 | -0.93, 0.84 | 0.22, 0.45 | -0.13, 1.36 | 47.4 11.1 20.1 | 5584 |
| 592 | -0.75, 0.82 | 0.42, 0.28 | -0.17, 0.93 | 42.5 5.1 22.0 | 4751 |
| 600 | -0.47, 0.47 | 0.65, 0.22 | 0.12, 0.53 | 45.3 1.6 14.7 | 3380 |
| 608 | -0.09, 0.34 | 0.87, 0.25 | 0.51, 0.47 | 30.7 0.5 4.3 | 2301 |
| 616 | 0.21, 0.33 | 1.01, 0.43 | 0.73, 0.74 | 11.8 1.1 4.1 | 2331 |
| 624 | 0.38, 0.42 | 0.89, 0.55 | 0.45, 0.81 | 6.4 2.0 7.5 | 2802 |
| 632 | 0.33, 0.37 | 0.70, 0.41 | 0.31, 0.54 | 7.5 2.0 8.6 | 2426 |
| 640 | 0.48, 0.20 | 0.80, 0.19 | 0.48, 0.26 | 3.7 0.6 3.8 | 1165 |
| 648 | 0.64, 0.14 | 0.94, 0.12 | 0.67, 0.16 | 1.4 0.1 1.2 | 661 |
| 656 | 0.78, 0.11 | 1.06, 0.08 | 0.82, 0.12 | 0.5 0.1 0.3 | 456 |
| 664 | 0.90, 0.09 | 1.15, 0.07 | 0.94, 0.09 | 0.1 0.1 0.1 | 349 |
| 672 | 0.99, 0.08 | 1.22, 0.06 | 1.04, 0.08 | 0.0 0.3 0.0 | 284 |
| 680 | 1.08, 0.07 | 1.29, 0.05 | 1.13, 0.06 | 0.1 0.4 0.1 | 239 |
| 688 | 1.16, 0.06 | 1.35, 0.04 | 1.21, 0.06 | 0.2 0.6 0.2 | 207 |
| 696 | 1.23, 0.05 | 1.41, 0.04 | 1.28, 0.05 | 0.3 0.7 0.4 | 182 |
| 704 | 1.29, 0.05 | 1.46, 0.03 | 1.34, 0.05 | 0.4 0.9 0.5 | 163 |
| 712 | 1.35, 0.04 | 1.51, 0.03 | 1.40, 0.04 | 0.6 1.0 0.7 | 147 |
| 720 | 1.40, 0.04 | 1.55, 0.03 | 1.45, 0.04 | 0.7 1.2 0.9 | 134 |
| 728 | 1.45, 0.04 | 1.59, 0.03 | 1.50, 0.03 | 0.9 1.3 1.0 | 122 |
| 736 | 1.50, 0.03 | 1.63, 0.03 | 1.55, 0.03 | 1.0 1.5 1.2 | 113 |

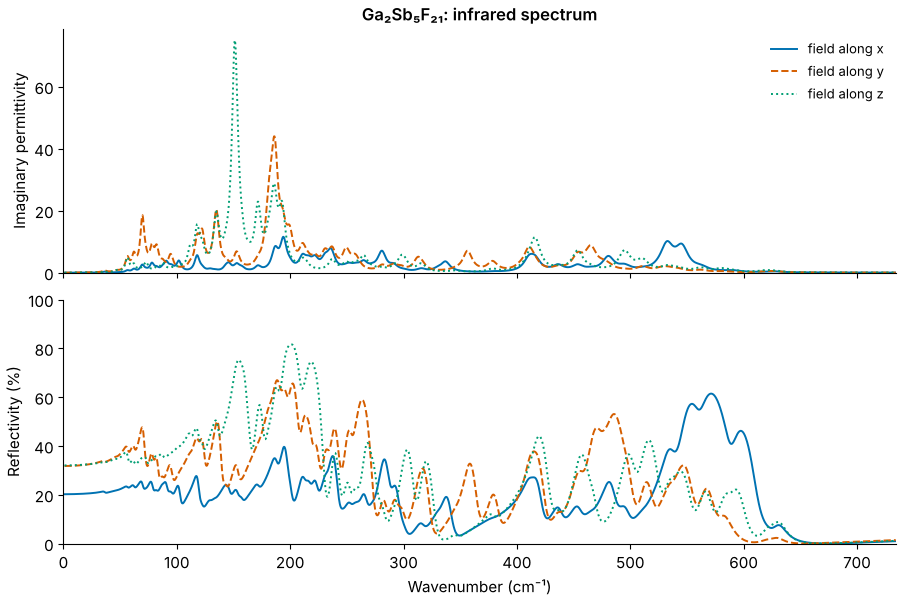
The imaginary permittivity (top) and the reflectivity at normal incidence (bottom) of polymorph S2 of Ga2Sb5F21, for light polarised along each Cartesian axis. Each line has an assumed width of 3 cm⁻¹ plus 2% of its frequency.

Without damping, the widest bands of negative permittivity are 590–610 cm⁻¹ along x; 260–273 cm⁻¹ along y; 193–209 cm⁻¹ along z. Any weak mode's break ends a band here, so with such breaks passed over a band can be much wider.

## Error bars

The whole strength is 9889 ± 376 km/mol per formula unit. Worked out again, it changes by 375.9 with the Born charges raised by the program's estimate of their error. With the field's response in HSE06 instead it is 9970 km/mol per formula unit, which the error bar leaves out.

The error bars are numerical, and rounded up. They leave out the functional's own error, which is usually the larger, and all effects of temperature.

## Limits

Widths are assumed. Overtones, combinations, free carriers and the shifts that a powder's grains cause are left out.
